# The melt: density, structure, diffusion and viscosity: Eu3LuMg, polymorph F2

Eu3LuMg is treated as an alloy, with no charges.

Classical molecular dynamics of the melt in a learned interatomic potential, with diffusion from mean squared displacements and viscosity from the Green–Kubo relation. A melt has no memory of a polymorph, so this holds for the composition. The box holds 270 atoms for 82 ps, so the melt cannot part into two liquids or lose a gas as a real one might, and diffusion in so small a box is somewhat too slow. The nuclei are classical, and the potential has no explicit electrons.

A box of 270 atoms was melted at 1751 K and drawn out into a cube. Copies were run at 1.05, 1.2 and 1.35 times 1170 K, a working value that was set from the runs on polymorph F2 and is not a melting point. Each settled for 12 ps and was measured for 20 ps at zero pressure, and then ran for 50 ps at its mean volume with a weak thermostat. The time step was 3 fs.

A run is left out if it swelled to over 2.5 times the volume of the crystal at rest, as when something boils off, or if its volume drifted steadily by over 6% from the first three tenths of the measured stretch to the last three. So is any run hotter than one that swelled.

| T (K) | Volume over the crystal's | Drift (%) | Kept |
| --- | --- | --- | --- |
| 1230 | 1.09 ± 0.01 | -0.2 | yes |
| 1400 | 1.10 ± 0.01 | -0.4 | yes |
| 1580 | 1.12 ± 0.01 | -1.1 | yes |

## Density and heat capacity

The enthalpy is measured from the crystal at rest, whose volume is 37.12 Å³ per atom. Errors are from five blocks, and are doubled, since a melt's blocks are correlated. The density is 1.66054 × 131.033/V, where 131.033 is the mean atomic mass.

| T set (K) | T found (K) | Enthalpy (meV/atom) | V (Å³/atom) | Density (g/cm³) |
| --- | --- | --- | --- | --- |
| 1230 | 1226 | 459.3 ± 3.8 | 40.61 ± 0.16 | 5.358 ± 0.021 |
| 1400 | 1412 | 518.6 ± 12.2 | 40.90 ± 0.26 | 5.319 ± 0.034 |
| 1580 | 1581 | 583.8 ± 5.2 | 41.62 ± 0.33 | 5.229 ± 0.041 |

A melt that is still settling, or boiling, shows a drift. These are successive tenths of each measured stretch, as the enthalpy and V.

| Tenth | 1230 K | 1400 K | 1580 K |
| --- | --- | --- | --- |
| 1 | 458.6, 40.58 | 501.0, 41.12 | 575.0, 41.80 |
| 2 | 456.7, 40.42 | 511.9, 40.99 | 608.7, 42.37 |
| 3 | 458.5, 40.51 | 536.3, 41.18 | 594.4, 41.73 |
| 4 | 453.5, 40.78 | 544.7, 41.31 | 557.9, 40.55 |
| 5 | 470.9, 41.01 | 518.6, 40.71 | 585.8, 41.61 |
| 6 | 456.6, 40.72 | 503.7, 40.24 | 583.3, 41.80 |
| 7 | 466.8, 40.76 | 514.7, 40.75 | 585.4, 41.70 |
| 8 | 461.4, 40.48 | 530.8, 40.90 | 585.9, 41.07 |
| 9 | 453.8, 40.54 | 519.6, 40.93 | 579.3, 41.52 |
| 10 | 456.6, 40.25 | 504.5, 40.93 | 582.6, 41.99 |

A straight line's slope is Σ (T − T̄) y / Σ (T − T̄)², with the temperatures found, and its error is from the points' errors or their scatter, whichever is larger. With y = ln V the expansion is 4.33/63061 = 69 ± 24 × 10⁻⁶/K, and with y the enthalpy the heat capacity is 22081/63061 = 0.3501 meV/K per atom, or 4.06 ± 0.23 k.

## Structure

g(r) is the density of one element's atoms at a distance r from another's, over their mean density. It was gathered in steps of 0.05 Å, and is printed in steps of 0.1 Å from the first that isn't empty.

At 1230 K:

| r (Å) | Mg–Mg | Mg–Eu | Mg–Lu | Eu–Eu | Eu–Lu | Lu–Lu |
| --- | --- | --- | --- | --- | --- | --- |
| 2.45 | 0.02 | 0 | 0 | 0 | 0 | 0 |
| 2.55 | 0.15 | 0 | 0 | 0 | 0 | 0 |
| 2.65 | 0.47 | 0.01 | 0.05 | 0 | 0 | 0.02 |
| 2.75 | 0.99 | 0.03 | 0.26 | 0 | 0 | 0.06 |
| 2.85 | 1.57 | 0.18 | 0.80 | 0.01 | 0.02 | 0.46 |
| 2.95 | 1.78 | 0.41 | 1.52 | 0.03 | 0.09 | 1.60 |
| 3.05 | 2.21 | 0.87 | 2.35 | 0.10 | 0.22 | 3.42 |
| 3.15 | 1.92 | 1.50 | 2.82 | 0.22 | 0.46 | 5.46 |
| 3.25 | 1.79 | 2.15 | 3.05 | 0.44 | 0.82 | 7.65 |
| 3.35 | 1.59 | 2.56 | 2.85 | 0.77 | 1.22 | 8.48 |
| 3.45 | 1.32 | 2.71 | 2.64 | 1.25 | 1.60 | 7.80 |
| 3.55 | 1.21 | 2.70 | 2.15 | 1.76 | 1.86 | 7.03 |
| 3.65 | 0.95 | 2.50 | 1.69 | 2.14 | 1.89 | 5.67 |
| 3.75 | 0.80 | 2.20 | 1.38 | 2.38 | 1.81 | 4.12 |
| 3.85 | 0.65 | 1.95 | 1.06 | 2.48 | 1.61 | 2.99 |
| 3.95 | 0.57 | 1.66 | 0.91 | 2.46 | 1.43 | 2.45 |
| 4.05 | 0.57 | 1.39 | 0.69 | 2.29 | 1.20 | 1.83 |
| 4.15 | 0.54 | 1.16 | 0.62 | 2.08 | 0.98 | 1.41 |
| 4.25 | 0.50 | 0.97 | 0.56 | 1.84 | 0.84 | 1.22 |
| 4.35 | 0.52 | 0.86 | 0.52 | 1.54 | 0.71 | 0.93 |
| 4.45 | 0.41 | 0.73 | 0.47 | 1.36 | 0.61 | 0.99 |
| 4.55 | 0.47 | 0.68 | 0.49 | 1.16 | 0.54 | 0.77 |
| 4.65 | 0.44 | 0.63 | 0.43 | 0.97 | 0.50 | 0.86 |
| 4.75 | 0.52 | 0.60 | 0.45 | 0.86 | 0.45 | 0.82 |
| 4.85 | 0.60 | 0.58 | 0.49 | 0.75 | 0.42 | 0.79 |
| 4.95 | 0.61 | 0.56 | 0.52 | 0.69 | 0.44 | 0.91 |
| 5.05 | 0.67 | 0.56 | 0.60 | 0.61 | 0.45 | 1.03 |
| 5.15 | 0.79 | 0.57 | 0.66 | 0.60 | 0.46 | 1.08 |
| 5.25 | 0.82 | 0.60 | 0.79 | 0.60 | 0.49 | 1.19 |
| 5.35 | 0.92 | 0.62 | 0.84 | 0.56 | 0.51 | 1.27 |
| 5.45 | 0.96 | 0.68 | 0.90 | 0.57 | 0.57 | 1.43 |
| 5.55 | 0.99 | 0.74 | 1.05 | 0.61 | 0.61 | 1.55 |
| 5.65 | 1.11 | 0.81 | 1.05 | 0.62 | 0.69 | 1.74 |
| 5.75 | 1.26 | 0.86 | 1.22 | 0.65 | 0.77 | 1.87 |
| 5.85 | 1.23 | 0.97 | 1.18 | 0.71 | 0.84 | 1.97 |
| 5.95 | 1.27 | 1.02 | 1.19 | 0.78 | 0.92 | 2.13 |

At 1400 K:

| r (Å) | Mg–Mg | Mg–Eu | Mg–Lu | Eu–Eu | Eu–Lu | Lu–Lu |
| --- | --- | --- | --- | --- | --- | --- |
| 2.45 | 0.06 | 0 | 0 | 0 | 0 | 0 |
| 2.55 | 0.32 | 0 | 0.02 | 0 | 0 | 0.01 |
| 2.65 | 0.69 | 0.02 | 0.09 | 0 | 0 | 0.04 |
| 2.75 | 1.13 | 0.08 | 0.31 | 0.01 | 0.02 | 0.12 |
| 2.85 | 1.39 | 0.21 | 0.76 | 0.02 | 0.04 | 0.58 |
| 2.95 | 2.06 | 0.55 | 1.49 | 0.06 | 0.13 | 1.41 |
| 3.05 | 2.22 | 1.06 | 1.95 | 0.16 | 0.32 | 2.89 |
| 3.15 | 2.05 | 1.59 | 2.57 | 0.31 | 0.68 | 4.50 |
| 3.25 | 1.88 | 2.08 | 2.60 | 0.61 | 1.07 | 5.84 |
| 3.35 | 1.69 | 2.50 | 2.32 | 0.99 | 1.55 | 6.63 |
| 3.45 | 1.57 | 2.62 | 2.15 | 1.33 | 1.89 | 6.40 |
| 3.55 | 1.27 | 2.49 | 1.78 | 1.74 | 2.02 | 5.50 |
| 3.65 | 1.09 | 2.31 | 1.43 | 2.02 | 2.00 | 4.63 |
| 3.75 | 0.98 | 2.14 | 1.31 | 2.23 | 1.96 | 3.77 |
| 3.85 | 0.89 | 1.83 | 1.05 | 2.27 | 1.82 | 2.74 |
| 3.95 | 0.77 | 1.59 | 0.92 | 2.21 | 1.56 | 2.29 |
| 4.05 | 0.65 | 1.37 | 0.77 | 2.08 | 1.30 | 1.78 |
| 4.15 | 0.65 | 1.18 | 0.65 | 1.89 | 1.15 | 1.35 |
| 4.25 | 0.55 | 1.02 | 0.56 | 1.64 | 0.96 | 1.10 |
| 4.35 | 0.55 | 0.89 | 0.46 | 1.46 | 0.81 | 0.90 |
| 4.45 | 0.57 | 0.77 | 0.49 | 1.27 | 0.73 | 0.79 |
| 4.55 | 0.55 | 0.70 | 0.47 | 1.12 | 0.66 | 0.73 |
| 4.65 | 0.64 | 0.66 | 0.47 | 0.97 | 0.58 | 0.77 |
| 4.75 | 0.61 | 0.62 | 0.42 | 0.87 | 0.55 | 0.70 |
| 4.85 | 0.65 | 0.63 | 0.50 | 0.79 | 0.51 | 0.67 |
| 4.95 | 0.66 | 0.59 | 0.51 | 0.71 | 0.51 | 0.69 |
| 5.05 | 0.75 | 0.61 | 0.55 | 0.64 | 0.52 | 0.80 |
| 5.15 | 0.77 | 0.62 | 0.60 | 0.64 | 0.52 | 0.82 |
| 5.25 | 0.85 | 0.65 | 0.67 | 0.61 | 0.54 | 1.01 |
| 5.35 | 0.92 | 0.66 | 0.79 | 0.62 | 0.58 | 1.00 |
| 5.45 | 1.05 | 0.74 | 0.82 | 0.60 | 0.64 | 1.10 |
| 5.55 | 1.08 | 0.77 | 0.97 | 0.64 | 0.66 | 1.36 |
| 5.65 | 1.02 | 0.82 | 1.02 | 0.67 | 0.71 | 1.46 |
| 5.75 | 1.14 | 0.89 | 1.05 | 0.70 | 0.81 | 1.44 |
| 5.85 | 1.06 | 0.98 | 1.09 | 0.75 | 0.87 | 1.65 |
| 5.95 | 1.13 | 1.01 | 1.23 | 0.81 | 0.91 | 1.60 |

At 1580 K:

| r (Å) | Mg–Mg | Mg–Eu | Mg–Lu | Eu–Eu | Eu–Lu | Lu–Lu |
| --- | --- | --- | --- | --- | --- | --- |
| 2.35 | 0.01 | 0 | 0 | 0 | 0 | 0 |
| 2.45 | 0.15 | 0 | 0 | 0 | 0 | 0 |
| 2.55 | 0.30 | 0 | 0.02 | 0 | 0 | 0 |
| 2.65 | 0.60 | 0.02 | 0.12 | 0 | 0 | 0.02 |
| 2.75 | 1.22 | 0.10 | 0.49 | 0.01 | 0.01 | 0.13 |
| 2.85 | 1.41 | 0.26 | 0.90 | 0.04 | 0.08 | 0.53 |
| 2.95 | 1.88 | 0.61 | 1.63 | 0.09 | 0.18 | 1.39 |
| 3.05 | 2.03 | 1.04 | 2.23 | 0.18 | 0.37 | 2.59 |
| 3.15 | 1.99 | 1.58 | 2.68 | 0.37 | 0.73 | 4.00 |
| 3.25 | 1.87 | 1.99 | 2.61 | 0.64 | 1.17 | 4.87 |
| 3.35 | 1.73 | 2.29 | 2.70 | 0.94 | 1.56 | 5.18 |
| 3.45 | 1.42 | 2.50 | 2.20 | 1.31 | 1.98 | 5.28 |
| 3.55 | 1.23 | 2.46 | 1.96 | 1.69 | 2.12 | 4.62 |
| 3.65 | 1.12 | 2.26 | 1.62 | 1.89 | 2.12 | 3.74 |
| 3.75 | 0.95 | 2.04 | 1.29 | 2.10 | 2.02 | 2.92 |
| 3.85 | 0.85 | 1.78 | 1.09 | 2.21 | 1.86 | 2.42 |
| 3.95 | 0.79 | 1.64 | 0.94 | 2.10 | 1.67 | 1.90 |
| 4.05 | 0.68 | 1.29 | 0.82 | 1.96 | 1.42 | 1.46 |
| 4.15 | 0.62 | 1.18 | 0.74 | 1.84 | 1.25 | 1.25 |
| 4.25 | 0.60 | 1.05 | 0.66 | 1.66 | 1.07 | 1.05 |
| 4.35 | 0.52 | 0.89 | 0.55 | 1.47 | 0.91 | 0.79 |
| 4.45 | 0.58 | 0.79 | 0.53 | 1.27 | 0.79 | 0.68 |
| 4.55 | 0.64 | 0.73 | 0.51 | 1.13 | 0.73 | 0.74 |
| 4.65 | 0.60 | 0.68 | 0.51 | 1.04 | 0.63 | 0.66 |
| 4.75 | 0.68 | 0.65 | 0.49 | 0.89 | 0.61 | 0.55 |
| 4.85 | 0.71 | 0.60 | 0.54 | 0.81 | 0.57 | 0.61 |
| 4.95 | 0.68 | 0.61 | 0.58 | 0.71 | 0.56 | 0.64 |
| 5.05 | 0.70 | 0.61 | 0.59 | 0.66 | 0.54 | 0.72 |
| 5.15 | 0.80 | 0.63 | 0.68 | 0.67 | 0.56 | 0.72 |
| 5.25 | 0.84 | 0.66 | 0.73 | 0.66 | 0.59 | 0.81 |
| 5.35 | 0.93 | 0.69 | 0.81 | 0.63 | 0.61 | 0.80 |
| 5.45 | 0.95 | 0.73 | 0.85 | 0.64 | 0.65 | 0.83 |
| 5.55 | 1.05 | 0.77 | 0.95 | 0.66 | 0.71 | 1.04 |
| 5.65 | 1.06 | 0.83 | 1.04 | 0.68 | 0.76 | 1.08 |
| 5.75 | 1.09 | 0.88 | 1.10 | 0.70 | 0.84 | 1.18 |
| 5.85 | 1.23 | 0.93 | 1.18 | 0.76 | 0.87 | 1.26 |
| 5.95 | 1.15 | 1.02 | 1.17 | 0.78 | 0.98 | 1.18 |

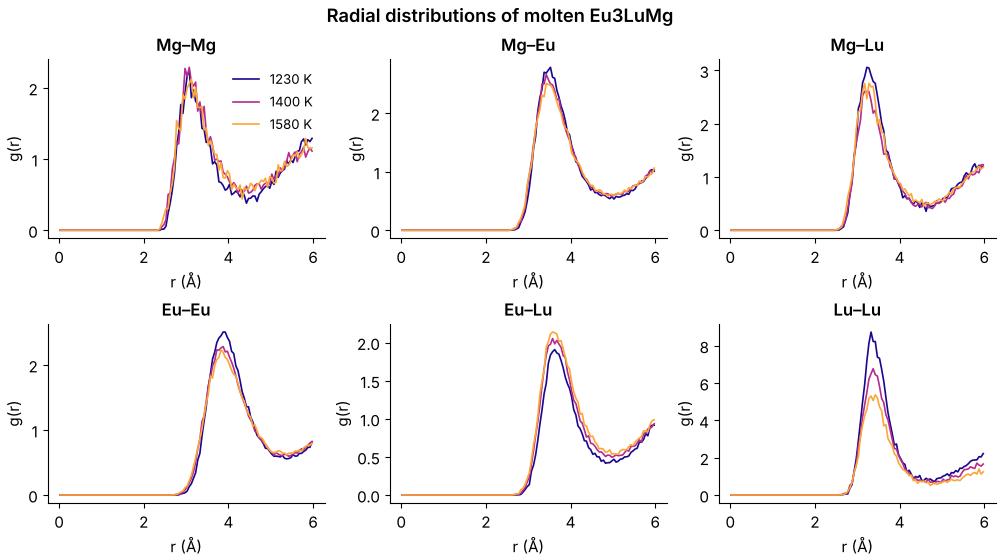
The radial distribution of each pair of elements in molten Eu3LuMg, at 1230, 1400 and 1580 K.

The number of neighbours is the integral of 4πr²ρ g(r) out to the minimum after the first peak, on the finer steps. A peak under 0.8 doesn't count, and a pair is left out unless g(r), smoothed, then falls to under 1 and under 0.6 of the peak within the range gathered.

| T (K) | Pair | Peak (Å) | Height | Minimum (Å) | Of the second round the first | Of the first round the second |
| --- | --- | --- | --- | --- | --- | --- |
| 1230 | Mg–Mg | 3.08 | 2.2 | 4.50 | 1.46 | 1.46 |
| 1400 | Mg–Mg | 3.08 | 2.3 | 4.50 | 1.64 | 1.64 |
| 1580 | Mg–Mg | 3.12 | 2.1 | 4.35 | 1.48 | 1.48 |
| 1230 | Mg–Eu | 3.53 | 2.8 | 5.00 | 7.88 | 2.63 |
| 1400 | Mg–Eu | 3.43 | 2.7 | 5.00 | 7.81 | 2.60 |
| 1580 | Mg–Eu | 3.43 | 2.5 | 4.90 | 7.30 | 2.43 |
| 1230 | Mg–Lu | 3.23 | 3.1 | 4.65 | 2.05 | 2.05 |
| 1400 | Mg–Lu | 3.18 | 2.6 | 4.75 | 1.91 | 1.91 |
| 1580 | Mg–Lu | 3.28 | 2.8 | 4.70 | 2.01 | 2.01 |
| 1230 | Eu–Eu | 3.88 | 2.5 | 5.40 | 9.59 | 9.59 |
| 1400 | Eu–Eu | 3.88 | 2.3 | 5.45 | 9.45 | 9.45 |
| 1580 | Eu–Eu | 3.83 | 2.2 | 5.40 | 9.08 | 9.08 |
| 1230 | Eu–Lu | 3.62 | 1.9 | 4.90 | 1.78 | 5.35 |
| 1400 | Eu–Lu | 3.58 | 2.1 | 5.00 | 2.12 | 6.36 |
| 1580 | Eu–Lu | 3.58 | 2.1 | 5.10 | 2.32 | 6.96 |
| 1230 | Lu–Lu | 3.33 | 8.7 | 4.80 | 5.22 | 5.22 |
| 1400 | Lu–Lu | 3.38 | 6.8 | 4.85 | 4.43 | 4.43 |
| 1580 | Lu–Lu | 3.43 | 5.4 | 4.80 | 3.64 | 3.64 |

## Diffusion

The mean squared displacement of Mg, in Å²:

| Time (ps) | 1230 K | 1400 K | 1580 K |
| --- | --- | --- | --- |
| 0.1 | 0.65 | 0.79 | 0.88 |
| 0.2 | 0.84 | 1.12 | 1.28 |
| 0.3 | 1.11 | 1.49 | 1.70 |
| 0.4 | 1.38 | 1.89 | 2.15 |
| 0.7 | 2.07 | 2.94 | 3.40 |
| 1.2 | 3.14 | 4.63 | 5.42 |
| 1.9 | 4.61 | 6.94 | 8.12 |
| 3.1 | 7.10 | 10.95 | 12.82 |
| 5.0 | 11.19 | 16.87 | 20.31 |
| 7.5 | 16.79 | 24.88 | 31.03 |
| 10.0 | 22.57 | 33.30 | 41.10 |
| 12.5 | 28.81 | 41.95 | 51.16 |
| 15.0 | 35.41 | 50.04 | 60.77 |
| 17.5 | 41.86 | 59.53 | 70.64 |
| 20.0 | 48.95 | 68.01 | 80.21 |

The mean squared displacement of Eu, in Å²:

| Time (ps) | 1230 K | 1400 K | 1580 K |
| --- | --- | --- | --- |
| 0.1 | 0.17 | 0.21 | 0.23 |
| 0.2 | 0.54 | 0.65 | 0.71 |
| 0.3 | 0.86 | 1.05 | 1.17 |
| 0.4 | 1.08 | 1.34 | 1.52 |
| 0.7 | 1.60 | 2.10 | 2.45 |
| 1.2 | 2.40 | 3.28 | 3.93 |
| 1.9 | 3.52 | 4.90 | 5.93 |
| 3.1 | 5.37 | 7.65 | 9.24 |
| 5.0 | 8.27 | 12.04 | 14.35 |
| 7.5 | 12.39 | 18.02 | 21.75 |
| 10.0 | 16.51 | 24.02 | 29.08 |
| 12.5 | 20.68 | 29.94 | 36.43 |
| 15.0 | 25.07 | 36.60 | 43.91 |
| 17.5 | 29.14 | 42.48 | 51.13 |
| 20.0 | 33.21 | 48.28 | 58.70 |

The mean squared displacement of Lu, in Å²:

| Time (ps) | 1230 K | 1400 K | 1580 K |
| --- | --- | --- | --- |
| 0.1 | 0.15 | 0.17 | 0.19 |
| 0.2 | 0.41 | 0.50 | 0.57 |
| 0.3 | 0.61 | 0.77 | 0.89 |
| 0.4 | 0.75 | 0.98 | 1.16 |
| 0.7 | 1.16 | 1.56 | 1.92 |
| 1.2 | 1.77 | 2.48 | 3.14 |
| 1.9 | 2.58 | 3.71 | 4.80 |
| 3.1 | 3.97 | 5.77 | 7.54 |
| 5.0 | 6.21 | 8.97 | 11.94 |
| 7.5 | 9.31 | 13.55 | 18.28 |
| 10.0 | 12.40 | 17.81 | 24.54 |
| 12.5 | 15.55 | 22.20 | 30.83 |
| 15.0 | 18.43 | 26.19 | 37.17 |
| 17.5 | 21.76 | 30.23 | 43.18 |
| 20.0 | 25.10 | 34.58 | 49.58 |

D is a sixth of the slope between a tenth and four tenths of the run, with an error from resampling the atoms. The table has it in 10⁻⁵ cm²/s, which is a tenth of an Å²/ps.

| Element | 1230 K | 1400 K | 1580 K |
| --- | --- | --- | --- |
| Mg | 4.18 ± 0.47 | 5.69 ± 0.50 | 6.61 ± 0.51 |
| Eu | 2.78 ± 0.15 | 4.04 ± 0.22 | 4.91 ± 0.29 |
| Lu | 2.08 ± 0.19 | 2.82 ± 0.27 | 4.16 ± 0.30 |

## Viscosity

The viscosity is V/kT times the integral of a shear stress's correlation with itself. Five independent shear stresses were followed, each in two halves of the run, and the error is the standard error of those ten. The table has the integral in mPa s against its upper limit.

| Limit (ps) | 1230 K | 1400 K | 1580 K |
| --- | --- | --- | --- |
| 0.2 | 1.36 ± 0.05 | 1.51 ± 0.08 | 1.28 ± 0.08 |
| 0.4 | 1.75 ± 0.08 | 1.97 ± 0.15 | 1.65 ± 0.14 |
| 0.6 | 1.94 ± 0.12 | 2.27 ± 0.21 | 1.79 ± 0.19 |
| 0.8 | 2.10 ± 0.17 | 2.46 ± 0.24 | 1.90 ± 0.24 |
| 1.0 | 2.27 ± 0.21 | 2.62 ± 0.27 | 1.97 ± 0.27 |
| 1.2 | 2.28 ± 0.21 | 2.79 ± 0.28 | 2.01 ± 0.29 |
| 1.4 | 2.25 ± 0.22 | 2.88 ± 0.29 | 2.10 ± 0.31 |
| 1.6 | 2.27 ± 0.22 | 2.92 ± 0.32 | 2.16 ± 0.33 |
| 1.8 | 2.24 ± 0.24 | 2.95 ± 0.38 | 2.15 ± 0.35 |
| 2.0 | 2.11 ± 0.27 | 3.05 ± 0.43 | 2.11 ± 0.36 |
| 2.2 | 1.99 ± 0.31 | 3.21 ± 0.46 | 2.09 ± 0.37 |
| 2.4 | 1.93 ± 0.35 | 3.29 ± 0.47 | 2.11 ± 0.41 |
| 2.6 | 1.89 ± 0.39 | 3.26 ± 0.46 | 2.09 ± 0.46 |
| 2.8 | 1.89 ± 0.42 | 3.22 ± 0.48 | 2.09 ± 0.50 |
| 3.0 | 1.97 ± 0.45 | 3.10 ± 0.53 | 2.15 ± 0.55 |
| 3.2 | 2.09 ± 0.45 | 2.93 ± 0.58 | 2.26 ± 0.60 |
| 3.4 | 2.16 ± 0.40 | 2.83 ± 0.62 | 2.34 ± 0.65 |
| 3.6 | 2.18 ± 0.36 | 2.75 ± 0.66 | 2.43 ± 0.69 |
| 3.8 | 2.26 ± 0.37 | 2.81 ± 0.71 | 2.48 ± 0.74 |
| 4.0 | 2.38 ± 0.39 | 2.83 ± 0.76 | 2.54 ± 0.79 |

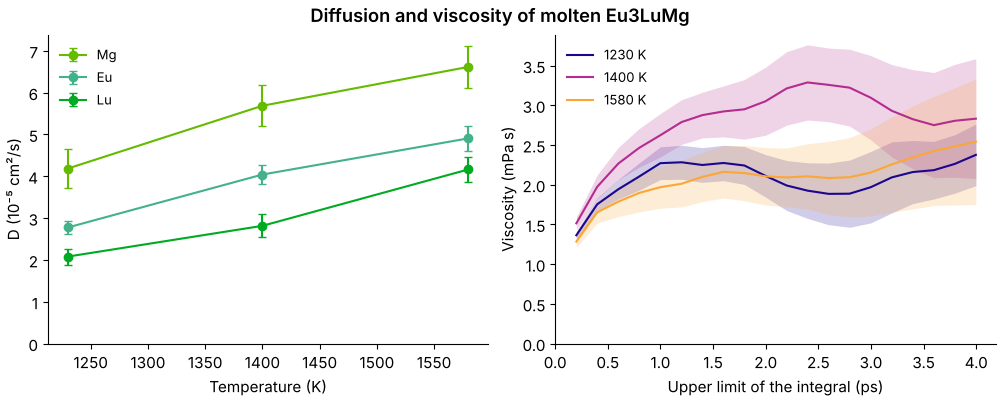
Each element's diffusion coefficient in molten Eu3LuMg against temperature (left), and the Green–Kubo integral of its shear stress with its standard error (right). Its noise grows with the limit, so a viscosity is read from the first stretch that rises by under 15%, if there is one, and leaves out any later drift.

Noise grows with the limit, so the value taken is the mean over the first stretch, from 0.6, 1, 1.4 or 2 ps to twice that, in which the integral rises by under 15%. Half that stretch's change is added to its error in quadrature. Failing such a stretch the last is used, and gives only a lower limit if the rise is larger than the error. At 1230 K it is 2.24 ± 0.24 mPa s, from 1 to 2 ps. At 1400 K it is 3.10 ± 0.45 mPa s, from 1.4 to 2.8 ps. At 1580 K it is 1.92 ± 0.27 mPa s, from 0.6 to 1.2 ps.
